# Infrared spectrum and reflectivity: La2Cr5O18, polymorph S2

The nominal charges in La2Cr5O18 are La +3, Cr +6 and O -2.

## The lines

A vibration absorbs infrared light if it moves charge. Its dipole p is the sum over the atoms of the Born charge times the mass-weighted eigenvector over the root of the mass. The modes are from r²SCAN+rVV10 and the Born charges from r²SCAN, both in our DFT code. A line's strength, averaged over directions, is 974.88 |p|² in km/mol of cells, with p in e/√amu. For the strongest, at 805 cm⁻¹ (A″), that is 974.88 × 4.68276 = 4565.1 km/mol, and the cell holds one formula unit.

| cm⁻¹ | µm | Symmetry | Strength (km/mol per formula unit) | Share of all (%) | Share along x, y, z (%) | Kinetic energy and motion |
| --- | --- | --- | --- | --- | --- | --- |
| 41.1 | 243.5 | A″ (∥ b) | 0.0023 | 0.0 | 0 100 0 | O 65%, Cr 29%; turns Cr₂O₇ groups |
| 43.4 | 230.6 | A″ (∥ b) | 3.37 | 0.0 | 0 100 0 | O 73%, Cr 26%; turns Cr₂O₇ groups |
| 61.6 | 162.4 | A′ (⊥ b) | 0.307 | 0.0 | 35 0 65 | O 67%, Cr 30%; shifts Cr₂O₇ groups |
| 75.6 | 132.3 | A′ (⊥ b) | 15.0 | 0.1 | 7 0 93 | O 81% |
| 84.1 | 118.9 | A′ (⊥ b) | 33.7 | 0.2 | 48 0 52 | O 57%, Cr 32% |
| 86.8 | 115.2 | A″ (∥ b) | 1.13 | 0.0 | 0 100 0 | La 57%, O 29% |
| 91.8 | 109.0 | A′ (⊥ b) | 60.4 | 0.3 | 2 0 98 | O 62%, La 19%, Cr 19% |
| 98.2 | 101.9 | A″ (∥ b) | 2.03 | 0.0 | 0 100 0 | O 44%, La 38%, Cr 19% |
| 102.1 | 97.9 | A′ (⊥ b) | 9.18 | 0.0 | 99 0 1 | O 73%, Cr 22% |
| 103.0 | 97.1 | A″ (∥ b) | 0.0108 | 0.0 | 0 100 0 | O 64%, Cr 34% |
| 112.2 | 89.2 | A″ (∥ b) | 2.37 | 0.0 | 0 100 0 | O 59%, La 22%, Cr 19% |
| 121.9 | 82.0 | A′ (⊥ b) | 5.89 | 0.0 | 25 0 75 | O 43%, La 34%, Cr 23% |
| 126.8 | 78.9 | A″ (∥ b) | 121 | 0.6 | 0 100 0 | O 62%, La 24% |
| 131.0 | 76.4 | A″ (∥ b) | 42.8 | 0.2 | 0 100 0 | O 69%, Cr 18% |
| 136.7 | 73.2 | A′ (⊥ b) | 287 | 1.4 | 8 0 92 | O 51%, La 30%, Cr 18% |
| 138.2 | 72.4 | A″ (∥ b) | 95.8 | 0.5 | 0 100 0 | O 71%, La 17% |
| 140.7 | 71.1 | A′ (⊥ b) | 171 | 0.8 | 92 0 8 | O 72%, La 16% |
| 143.1 | 69.9 | A′ (⊥ b) | 111 | 0.5 | 100 0 0 | O 57%, Cr 33%; shifts Cr₂O₇ groups |
| 149.1 | 67.1 | A″ (∥ b) | 1.39 | 0.0 | 0 100 0 | O 42%, La 42%, Cr 17% |
| 160.3 | 62.4 | A′ (⊥ b) | 158 | 0.8 | 2 0 98 | O 71%, La 17% |
| 163.0 | 61.4 | A′ (⊥ b) | 430 | 2.1 | 85 0 15 | O 63%, La 28% |
| 165.5 | 60.4 | A″ (∥ b) | 224 | 1.1 | 0 100 0 | O 60%, Cr 27% |
| 175.7 | 56.9 | A′ (⊥ b) | 90.4 | 0.4 | 96 0 4 | O 61%, La 26% |
| 190.8 | 52.4 | A′ (⊥ b) | 78.2 | 0.4 | 0 0 100 | O 74% |
| 191.3 | 52.3 | A″ (∥ b) | 92.7 | 0.5 | 0 100 0 | O 60%, Cr 25% |
| 208.2 | 48.0 | A′ (⊥ b) | 65.9 | 0.3 | 36 0 64 | O 86% |
| 235.3 | 42.5 | A″ (∥ b) | 36.3 | 0.2 | 0 100 0 | O 88%; bends Cr₂O₇ groups |
| 241.5 | 41.4 | A′ (⊥ b) | 35.8 | 0.2 | 5 0 95 | O 85%; bends Cr₂O₇ groups |
| 245.7 | 40.7 | A″ (∥ b) | 38.4 | 0.2 | 0 100 0 | O 84%; bends Cr₂O₇ groups |
| 246.9 | 40.5 | A′ (⊥ b) | 10.3 | 0.1 | 65 0 35 | O 77%, Cr 20%; bends Cr₂O₇ groups |
| 252.3 | 39.6 | A″ (∥ b) | 261 | 1.3 | 0 100 0 | O 81%; stretches La–O |
| 269.6 | 37.1 | A″ (∥ b) | 0.712 | 0.0 | 0 100 0 | O 79%, Cr 19%; bends Cr₂O₇ groups |
| 294.8 | 33.9 | A″ (∥ b) | 6.97 | 0.0 | 0 100 0 | O 74%, Cr 25%; bends Cr₂O₇ groups |
| 329.9 | 30.3 | A′ (⊥ b) | 9.62 | 0.0 | 7 0 93 | O 94%; bends CrO₄ groups |
| 346.5 | 28.9 | A′ (⊥ b) | 9.37 | 0.0 | 83 0 17 | O 90%; bends Cr₂O₇ groups |
| 350.8 | 28.5 | A′ (⊥ b) | 17.9 | 0.1 | 0 0 100 | O 90%; bends Cr₂O₇ groups |
| 358.1 | 27.9 | A′ (⊥ b) | 39.0 | 0.2 | 2 0 98 | O 90%; bends Cr₂O₇ groups |
| 369.4 | 27.1 | A′ (⊥ b) | 1.56 | 0.0 | 75 0 25 | O 94%; bends Cr₂O₇ groups |
| 370.5 | 27.0 | A″ (∥ b) | 162 | 0.8 | 0 100 0 | O 74%, Cr 26%; bends Cr₂O₇ groups |
| 373.1 | 26.8 | A″ (∥ b) | 15.7 | 0.1 | 0 100 0 | O 87%; bends Cr₂O₇ groups |
| 377.8 | 26.5 | A′ (⊥ b) | 54.8 | 0.3 | 97 0 3 | O 86%; bends Cr₂O₇ groups |
| 378.5 | 26.4 | A″ (∥ b) | 1.66 | 0.0 | 0 100 0 | O 84%, Cr 16%; bends Cr₂O₇ groups |
| 380.1 | 26.3 | A″ (∥ b) | 0.223 | 0.0 | 0 100 0 | O 89%; bends Cr₂O₇ groups |
| 380.9 | 26.3 | A″ (∥ b) | 0.312 | 0.0 | 0 100 0 | O 87%; bends Cr₂O₇ groups |
| 381.8 | 26.2 | A′ (⊥ b) | 29.1 | 0.1 | 97 0 3 | O 83%, Cr 17%; bends CrO₄ groups |
| 390.2 | 25.6 | A′ (⊥ b) | 11.8 | 0.1 | 48 0 52 | O 87%; bends Cr₂O₇ groups |
| 393.7 | 25.4 | A″ (∥ b) | 2.11 | 0.0 | 0 100 0 | O 89%; bends Cr₂O₇ groups |
| 397.0 | 25.2 | A″ (∥ b) | 42.6 | 0.2 | 0 100 0 | O 86%; bends Cr₂O₇ groups |
| 400.0 | 25.0 | A′ (⊥ b) | 11.2 | 0.1 | 99 0 1 | O 82%, Cr 18%; bends CrO₄ groups |
| 401.0 | 24.9 | A′ (⊥ b) | 51.6 | 0.3 | 63 0 37 | O 84%, Cr 16%; bends Cr₂O₇ groups |
| 406.6 | 24.6 | A′ (⊥ b) | 88.8 | 0.4 | 79 0 21 | O 86%; bends Cr₂O₇ groups |
| 437.0 | 22.9 | A″ (∥ b) | 43.7 | 0.2 | 0 100 0 | O 88%; bends CrO₄ groups |
| 575.9 | 17.4 | A′ (⊥ b) | 28.3 | 0.1 | 77 0 23 | O 51%, Cr 49%; stretches Cr–O symmetrically |
| 592.4 | 16.9 | A′ (⊥ b) | 11.3 | 0.1 | 92 0 8 | O 56%, Cr 44%; stretches Cr–O symmetrically |
| 804.8 | 12.4 | A″ (∥ b) | 4565 | 22.5 | 0 100 0 | O 76%, Cr 24%; stretches Cr–O out of phase |
| 807.0 | 12.4 | A′ (⊥ b) | 888 | 4.4 | 21 0 79 | O 69%, Cr 31%; stretches Cr–O out of phase |
| 839.7 | 11.9 | A″ (∥ b) | 1043 | 5.1 | 0 100 0 | O 74%, Cr 26%; stretches Cr–O out of phase |
| 883.6 | 11.3 | A′ (⊥ b) | 427 | 2.1 | 33 0 67 | O 91%; stretches Cr–O |
| 886.7 | 11.3 | A″ (∥ b) | 1377 | 6.8 | 0 100 0 | O 63%, Cr 37%; stretches Cr–O out of phase |
| 942.4 | 10.6 | A″ (∥ b) | 3.06 | 0.0 | 0 100 0 | O 73%, Cr 27%; stretches Cr–O out of phase |
| 947.8 | 10.6 | A″ (∥ b) | 24.7 | 0.1 | 0 100 0 | O 68%, Cr 32%; stretches Cr–O out of phase |
| 953.0 | 10.5 | A′ (⊥ b) | 1507 | 7.4 | 1 0 99 | O 67%, Cr 33%; stretches Cr–O out of phase |
| 959.4 | 10.4 | A″ (∥ b) | 84.4 | 0.4 | 0 100 0 | O 85%, Cr 15%; stretches Cr–O |
| 960.5 | 10.4 | A′ (⊥ b) | 2524 | 12.4 | 5 0 95 | O 67%, Cr 33%; stretches Cr–O out of phase |
| 966.8 | 10.3 | A′ (⊥ b) | 1856 | 9.1 | 99 0 1 | O 72%, Cr 28%; stretches Cr–O |
| 974.1 | 10.3 | A″ (∥ b) | 186 | 0.9 | 0 100 0 | O 83%, Cr 17%; stretches Cr–O |
| 977.6 | 10.2 | A″ (∥ b) | 19.6 | 0.1 | 0 100 0 | O 86%; stretches Cr–O |
| 981.7 | 10.2 | A′ (⊥ b) | 1426 | 7.0 | 99 0 1 | O 68%, Cr 32%; stretches Cr–O out of phase |
| 1001.3 | 10.0 | A′ (⊥ b) | 846 | 4.2 | 96 0 4 | O 82%, Cr 18%; stretches Cr–O |
| 1009.1 | 9.9 | A′ (⊥ b) | 70.5 | 0.3 | 100 0 0 | O 86%; stretches Cr–O |
| 1046.4 | 9.6 | A″ (∥ b) | 270 | 1.3 | 0 100 0 | O 70%, Cr 30%; stretches Cr–O out of phase |
| 1051.2 | 9.5 | A′ (⊥ b) | 73.3 | 0.4 | 74 0 26 | O 73%, Cr 27%; stretches Cr–O out of phase |

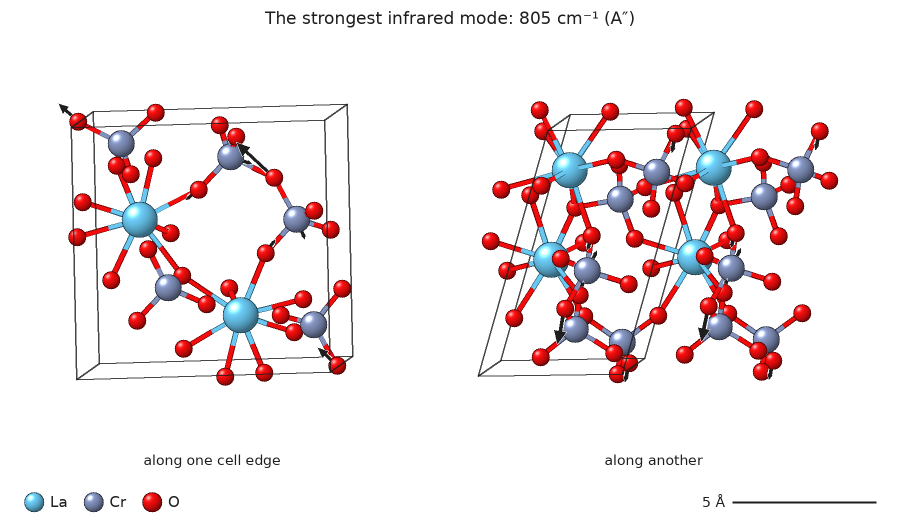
The strongest infrared mode of polymorph S2 of La2Cr5O18, at 805 cm⁻¹ (A″). Its kinetic energy and motion: O 76%, Cr 24%; stretches Cr–O out of phase. The arrows give the atoms' displacements, much enlarged and seen along two edges of the cell. Those under 15% of the largest are left out.

## The spectrum

A line's oscillator tensor is S(αβ) = 4π(e²/4πε₀) p(α) p(β)/V, with e²/4πε₀ = 14.400 eV Å and V = 377.45 Å³, times 521.47² to put it in cm⁻². With ε∞, from the permittivity's run, in the last row:

| cm⁻¹ | S xx | yy | zz | yz | xz | xy |
| --- | --- | --- | --- | --- | --- | --- |
| 41.1 | 0 | 0 | 0 | 0 | 0 | 0 |
| 43.4 | 0 | 451 | 0 | 0 | 0 | 0 |
| 61.6 | 14 | 0 | 27 | 0 | -20 | 0 |
| 75.6 | 140 | 0 | 1868 | 0 | 512 | 0 |
| 84.1 | 2139 | 0 | 2361 | 0 | 2247 | 0 |
| 86.8 | 0 | 152 | 0 | 0 | 0 | 0 |
| 91.8 | 147 | 0 | 7931 | 0 | -1079 | 0 |
| 98.2 | 0 | 271 | 0 | 0 | 0 | 0 |
| 102.1 | 1216 | 0 | 12 | 0 | -119 | 0 |
| 103.0 | 0 | 1 | 0 | 0 | 0 | 0 |
| 112.2 | 0 | 316 | 0 | 0 | 0 | 0 |
| 121.9 | 199 | 0 | 589 | 0 | -342 | 0 |
| 126.8 | 0 | 16239 | 0 | 0 | 0 | 0 |
| 131.0 | 0 | 5727 | 0 | 0 | 0 | 0 |
| 136.7 | 2992 | 0 | 35378 | 0 | -10288 | 0 |
| 138.2 | 0 | 12809 | 0 | 0 | 0 | 0 |
| 140.7 | 20876 | 0 | 1939 | 0 | -6362 | 0 |
| 143.1 | 14875 | 0 | 8 | 0 | 345 | 0 |
| 149.1 | 0 | 185 | 0 | 0 | 0 | 0 |
| 160.3 | 436 | 0 | 20684 | 0 | 3004 | 0 |
| 163.0 | 48658 | 0 | 8790 | 0 | 20681 | 0 |
| 165.5 | 0 | 29964 | 0 | 0 | 0 | 0 |
| 175.7 | 11591 | 0 | 503 | 0 | 2414 | 0 |
| 190.8 | 21 | 0 | 10431 | 0 | 466 | 0 |
| 191.3 | 0 | 12393 | 0 | 0 | 0 | 0 |
| 208.2 | 3215 | 0 | 5595 | 0 | -4241 | 0 |
| 235.3 | 0 | 4854 | 0 | 0 | 0 | 0 |
| 241.5 | 238 | 0 | 4556 | 0 | 1040 | 0 |
| 245.7 | 0 | 5131 | 0 | 0 | 0 | 0 |
| 246.9 | 896 | 0 | 486 | 0 | 660 | 0 |
| 252.3 | 0 | 34883 | 0 | 0 | 0 | 0 |
| 269.6 | 0 | 95 | 0 | 0 | 0 | 0 |
| 294.8 | 0 | 932 | 0 | 0 | 0 | 0 |
| 329.9 | 88 | 0 | 1198 | 0 | 325 | 0 |
| 346.5 | 1043 | 0 | 210 | 0 | 468 | 0 |
| 350.8 | 11 | 0 | 2385 | 0 | 161 | 0 |
| 358.1 | 108 | 0 | 5102 | 0 | -743 | 0 |
| 369.4 | 157 | 0 | 52 | 0 | 90 | 0 |
| 370.5 | 0 | 21717 | 0 | 0 | 0 | 0 |
| 373.1 | 0 | 2104 | 0 | 0 | 0 | 0 |
| 377.8 | 7145 | 0 | 189 | 0 | 1163 | 0 |
| 378.5 | 0 | 222 | 0 | 0 | 0 | 0 |
| 380.1 | 0 | 30 | 0 | 0 | 0 | 0 |
| 380.9 | 0 | 42 | 0 | 0 | 0 | 0 |
| 381.8 | 3782 | 0 | 108 | 0 | -638 | 0 |
| 390.2 | 756 | 0 | 817 | 0 | -786 | 0 |
| 393.7 | 0 | 282 | 0 | 0 | 0 | 0 |
| 397.0 | 0 | 5700 | 0 | 0 | 0 | 0 |
| 400.0 | 1486 | 0 | 8 | 0 | -110 | 0 |
| 401.0 | 4350 | 0 | 2549 | 0 | -3330 | 0 |
| 406.6 | 9339 | 0 | 2536 | 0 | -4867 | 0 |
| 437.0 | 0 | 5845 | 0 | 0 | 0 | 0 |
| 575.9 | 2894 | 0 | 887 | 0 | -1602 | 0 |
| 592.4 | 1394 | 0 | 115 | 0 | -401 | 0 |
| 804.8 | 0 | 610477 | 0 | 0 | 0 | 0 |
| 807.0 | 25075 | 0 | 93639 | 0 | -48457 | 0 |
| 839.7 | 0 | 139513 | 0 | 0 | 0 | 0 |
| 883.6 | 18630 | 0 | 38416 | 0 | 26752 | 0 |
| 886.7 | 0 | 184179 | 0 | 0 | 0 | 0 |
| 942.4 | 0 | 409 | 0 | 0 | 0 | 0 |
| 947.8 | 0 | 3306 | 0 | 0 | 0 | 0 |
| 953.0 | 2748 | 0 | 198809 | 0 | 23373 | 0 |
| 959.4 | 0 | 11288 | 0 | 0 | 0 | 0 |
| 960.5 | 15190 | 0 | 322275 | 0 | 69967 | 0 |
| 966.8 | 245131 | 0 | 3061 | 0 | -27392 | 0 |
| 974.1 | 0 | 24822 | 0 | 0 | 0 | 0 |
| 977.6 | 0 | 2623 | 0 | 0 | 0 | 0 |
| 981.7 | 188442 | 0 | 2289 | 0 | 20770 | 0 |
| 1001.3 | 108626 | 0 | 4499 | 0 | -22106 | 0 |
| 1009.1 | 9411 | 0 | 23 | 0 | -464 | 0 |
| 1046.4 | 0 | 36137 | 0 | 0 | 0 | 0 |
| 1051.2 | 7225 | 0 | 2576 | 0 | 4314 | 0 |
| ε∞ | 3.634 | 4.111 | 3.605 | 0.000 | 0.074 | 0.000 |

Each line is a damped oscillator, which adds S/(ω₀² − ω² − iγω) to ε∞. A harmonic calculation gives no γ, so for drawing and tabulating the curves it is set to 3 cm⁻¹ plus 2% of ω₀, which is a setting and not a result. The peaks' heights rest on that, and their areas don't. With the complex index N = √ε, the reflectivity at normal incidence is |(N − 1)/(N + 1)|² and the absorption coefficient is 4πω Im N, with ω in cm⁻¹. Where a line is strong enough for its longitudinal frequency to lie well above it compared with the damping, the real part of the permittivity along its polarisation is negative over much of the range between the two, so light of that polarisation is strongly reflected there (a reststrahlen band), with a peak reflectivity that depends on the assumed damping. The permittivity has off-diagonal entries, which mix the polarisations, so these curves from its diagonal are approximate.

| cm⁻¹ | ε xx (real, imaginary) | ε yy (real, imaginary) | ε zz (real, imaginary) | Reflectivity along x, y, z (%) | Mean absorption (cm⁻¹) |
| --- | --- | --- | --- | --- | --- |
| 15 | 9.29, 0.02 | 10.39, 0.03 | 9.88, 0.03 | 25.6 27.7 26.8 | 0.813 |
| 30 | 9.47, 0.05 | 10.70, 0.09 | 10.17, 0.07 | 26.0 28.3 27.3 | 4.20 |
| 45 | 9.81, 0.09 | 9.23, 1.60 | 10.78, 0.15 | 26.6 25.9 28.4 | 56.3 |
| 60 | 10.46, 0.20 | 10.65, 0.14 | 12.14, 0.42 | 27.9 28.2 30.7 | 28.2 |
| 75 | 11.93, 0.90 | 11.49, 0.19 | 15.09, 6.07 | 30.4 29.6 37.1 | 291 |
| 90 | 9.90, 1.31 | 12.49, 0.48 | 16.35, 13.06 | 27.1 31.3 43.5 | 674 |
| 105 | 11.00, 1.56 | 14.67, 0.82 | 8.28, 1.19 | 29.1 34.4 23.8 | 241 |
| 120 | 15.79, 1.44 | 22.47, 4.47 | 14.87, 2.30 | 35.9 43.0 34.9 | 477 |
| 135 | 29.15, 10.91 | 8.65, 12.49 | 28.79, 35.21 | 49.1 40.2 58.5 | 3218 |
| 150 | 3.35, 8.01 | 6.63, 2.84 | 3.40, 4.53 | 32.8 21.9 22.0 | 2034 |
| 165 | -19.43, 35.01 | 8.92, 28.78 | -11.94, 13.02 | 72.9 55.8 69.3 | 8679 |
| 180 | -11.24, 5.58 | 2.13, 2.33 | -0.27, 1.97 | 78.7 12.2 23.4 | 3941 |
| 195 | -2.88, 1.04 | -1.29, 4.88 | -2.89, 3.82 | 74.2 37.6 49.6 | 4463 |
| 210 | -1.55, 2.10 | 3.83, 0.77 | -1.35, 3.46 | 42.4 11.0 36.8 | 2839 |
| 225 | 0.35, 0.34 | 6.88, 1.02 | 1.08, 0.51 | 6.9 20.4 1.4 | 660 |
| 240 | 1.56, 0.41 | 8.85, 3.73 | 2.50, 2.37 | 1.8 27.2 12.6 | 1469 |
| 255 | 1.79, 0.22 | -4.99, 12.50 | 1.53, 0.35 | 2.3 55.7 1.6 | 3484 |
| 270 | 2.41, 0.11 | 0.39, 1.09 | 2.36, 0.14 | 4.7 10.2 4.5 | 796 |
| 285 | 2.83, 0.09 | 2.66, 0.45 | 2.84, 0.10 | 6.5 6.1 6.5 | 232 |
| 300 | 3.18, 0.08 | 3.43, 0.38 | 3.22, 0.09 | 7.9 9.1 8.1 | 192 |
| 315 | 3.49, 0.09 | 4.25, 0.21 | 3.58, 0.12 | 9.2 12.1 9.5 | 142 |
| 330 | 3.82, 0.15 | 4.92, 0.22 | 3.82, 0.52 | 10.4 14.4 10.7 | 300 |
| 345 | 4.16, 0.42 | 5.71, 0.35 | 4.31, 0.62 | 11.8 16.9 12.5 | 469 |
| 360 | 4.50, 0.36 | 7.27, 1.31 | 2.94, 1.45 | 13.0 21.5 9.6 | 1114 |
| 375 | 5.33, 1.97 | 2.23, 3.84 | 3.41, 0.30 | 17.5 19.7 9.0 | 2437 |
| 390 | 3.69, 1.25 | 4.14, 1.05 | 3.82, 0.46 | 11.4 12.5 10.6 | 1135 |
| 405 | 3.00, 2.90 | 3.70, 0.66 | 3.42, 0.97 | 15.5 10.4 9.9 | 2030 |
| 420 | 2.33, 0.48 | 4.59, 0.32 | 3.36, 0.17 | 4.8 13.3 8.7 | 487 |
| 435 | 2.99, 0.16 | 4.97, 1.15 | 3.64, 0.07 | 7.2 15.2 9.7 | 586 |
| 450 | 3.31, 0.09 | 4.48, 0.29 | 3.80, 0.05 | 8.4 12.9 10.4 | 197 |
| 465 | 3.51, 0.06 | 4.90, 0.13 | 3.92, 0.04 | 9.2 14.3 10.8 | 110 |
| 480 | 3.66, 0.05 | 5.16, 0.10 | 4.02, 0.04 | 9.8 15.1 11.2 | 88.1 |
| 495 | 3.78, 0.04 | 5.37, 0.09 | 4.10, 0.03 | 10.3 15.8 11.5 | 80.3 |
| 510 | 3.89, 0.04 | 5.55, 0.08 | 4.18, 0.03 | 10.7 16.3 11.8 | 78.5 |
| 525 | 3.99, 0.04 | 5.72, 0.08 | 4.26, 0.04 | 11.1 16.8 12.1 | 81.1 |
| 540 | 4.09, 0.05 | 5.89, 0.09 | 4.34, 0.04 | 11.4 17.3 12.3 | 89.3 |
| 555 | 4.21, 0.08 | 6.06, 0.09 | 4.42, 0.05 | 11.9 17.8 12.6 | 113 |
| 570 | 4.36, 0.26 | 6.24, 0.10 | 4.51, 0.10 | 12.5 18.3 13.0 | 252 |
| 585 | 4.12, 0.25 | 6.42, 0.11 | 4.48, 0.09 | 11.6 18.9 12.8 | 254 |
| 600 | 4.10, 0.14 | 6.63, 0.12 | 4.57, 0.06 | 11.5 19.4 13.1 | 182 |
| 615 | 4.23, 0.06 | 6.85, 0.14 | 4.66, 0.05 | 11.9 20.0 13.4 | 140 |
| 630 | 4.33, 0.05 | 7.10, 0.16 | 4.75, 0.05 | 12.3 20.6 13.8 | 146 |
| 645 | 4.42, 0.05 | 7.39, 0.19 | 4.84, 0.06 | 12.6 21.4 14.1 | 163 |
| 660 | 4.50, 0.05 | 7.72, 0.23 | 4.95, 0.07 | 12.9 22.2 14.4 | 187 |
| 675 | 4.59, 0.05 | 8.12, 0.28 | 5.06, 0.08 | 13.2 23.1 14.8 | 221 |
| 690 | 4.68, 0.06 | 8.60, 0.35 | 5.19, 0.09 | 13.5 24.2 15.2 | 267 |
| 705 | 4.77, 0.07 | 9.21, 0.45 | 5.34, 0.11 | 13.8 25.5 15.7 | 332 |
| 720 | 4.88, 0.08 | 10.01, 0.60 | 5.53, 0.14 | 14.2 27.1 16.3 | 427 |
| 735 | 5.01, 0.09 | 11.11, 0.86 | 5.76, 0.18 | 14.6 29.1 17.0 | 575 |
| 750 | 5.16, 0.12 | 12.72, 1.34 | 6.08, 0.25 | 15.1 31.8 17.9 | 831 |
| 765 | 5.36, 0.16 | 15.31, 2.39 | 6.53, 0.40 | 15.8 35.5 19.2 | 1341 |
| 780 | 5.65, 0.28 | 20.03, 5.48 | 7.28, 0.80 | 16.7 41.3 21.3 | 2655 |
| 795 | 6.08, 0.75 | 27.14, 19.98 | 8.51, 2.52 | 18.1 51.8 25.2 | 7961 |
| 810 | 4.99, 1.61 | -8.51, 31.53 | 4.01, 5.68 | 16.0 65.8 25.9 | 20716 |
| 825 | 5.00, 0.53 | -5.35, 10.15 | 3.55, 1.57 | 14.7 56.2 11.7 | 11831 |
| 840 | 5.51, 0.36 | -3.72, 11.59 | 4.82, 0.80 | 16.3 52.4 14.4 | 10826 |
| 855 | 5.99, 0.40 | -3.63, 4.85 | 5.82, 0.76 | 17.7 52.4 17.4 | 8742 |
| 870 | 6.57, 0.70 | 0.89, 4.48 | 6.87, 1.30 | 19.4 25.5 20.6 | 6342 |
| 885 | 6.42, 1.42 | -0.27, 10.76 | 6.36, 2.72 | 19.5 43.9 21.1 | 11696 |
| 900 | 6.74, 0.87 | -5.45, 4.44 | 6.73, 1.56 | 19.9 63.8 20.4 | 11173 |
| 915 | 7.81, 1.00 | -2.94, 1.72 | 8.60, 1.86 | 22.6 64.0 24.8 | 8717 |
| 930 | 9.33, 1.65 | -1.23, 1.08 | 11.41, 3.72 | 26.1 49.0 31.0 | 7826 |
| 945 | 11.79, 3.68 | -0.07, 1.11 | 14.68, 11.55 | 31.5 18.7 41.3 | 10730 |
| 960 | 13.23, 11.32 | 0.44, 1.51 | -0.57, 21.98 | 40.3 12.4 55.7 | 22351 |
| 975 | 3.21, 14.81 | 0.13, 1.79 | -7.91, 7.68 | 45.4 17.5 65.6 | 26270 |
| 990 | -2.72, 10.24 | 0.17, 0.81 | -4.39, 2.87 | 49.0 12.9 65.4 | 22176 |
| 1005 | -4.29, 7.19 | 0.83, 0.49 | -2.37, 1.53 | 53.3 1.8 60.2 | 18468 |
| 1020 | -3.43, 2.73 | 1.41, 0.50 | -1.10, 0.86 | 59.2 1.8 51.4 | 14120 |
| 1035 | -1.59, 1.35 | 1.91, 0.96 | -0.23, 0.58 | 51.2 4.9 29.2 | 10155 |
| 1050 | -0.57, 1.01 | 1.03, 1.47 | 0.33, 0.48 | 33.0 8.1 7.9 | 8372 |
| 1065 | 0.01, 0.60 | 1.00, 0.55 | 0.71, 0.33 | 18.5 1.7 1.5 | 4463 |
| 1080 | 0.56, 0.38 | 1.37, 0.27 | 1.06, 0.23 | 3.2 0.9 0.3 | 2131 |
| 1095 | 0.98, 0.28 | 1.65, 0.18 | 1.34, 0.18 | 0.5 1.7 0.7 | 1311 |
| 1110 | 1.29, 0.21 | 1.86, 0.13 | 1.56, 0.15 | 0.6 2.4 1.3 | 930 |
| 1125 | 1.54, 0.17 | 2.02, 0.11 | 1.74, 0.12 | 1.3 3.1 1.9 | 711 |
| 1140 | 1.74, 0.14 | 2.16, 0.09 | 1.89, 0.10 | 2.0 3.6 2.5 | 570 |
| 1155 | 1.91, 0.11 | 2.28, 0.08 | 2.02, 0.09 | 2.6 4.2 3.1 | 471 |
| 1170 | 2.05, 0.10 | 2.39, 0.07 | 2.14, 0.08 | 3.2 4.6 3.5 | 398 |
| 1185 | 2.17, 0.08 | 2.48, 0.06 | 2.23, 0.07 | 3.7 5.0 3.9 | 343 |
| 1200 | 2.27, 0.07 | 2.57, 0.05 | 2.32, 0.06 | 4.1 5.4 4.3 | 299 |
| 1215 | 2.36, 0.06 | 2.64, 0.05 | 2.40, 0.05 | 4.5 5.7 4.6 | 264 |
| 1230 | 2.44, 0.06 | 2.71, 0.04 | 2.47, 0.05 | 4.8 6.0 4.9 | 236 |
| 1245 | 2.51, 0.05 | 2.77, 0.04 | 2.53, 0.04 | 5.1 6.2 5.2 | 212 |

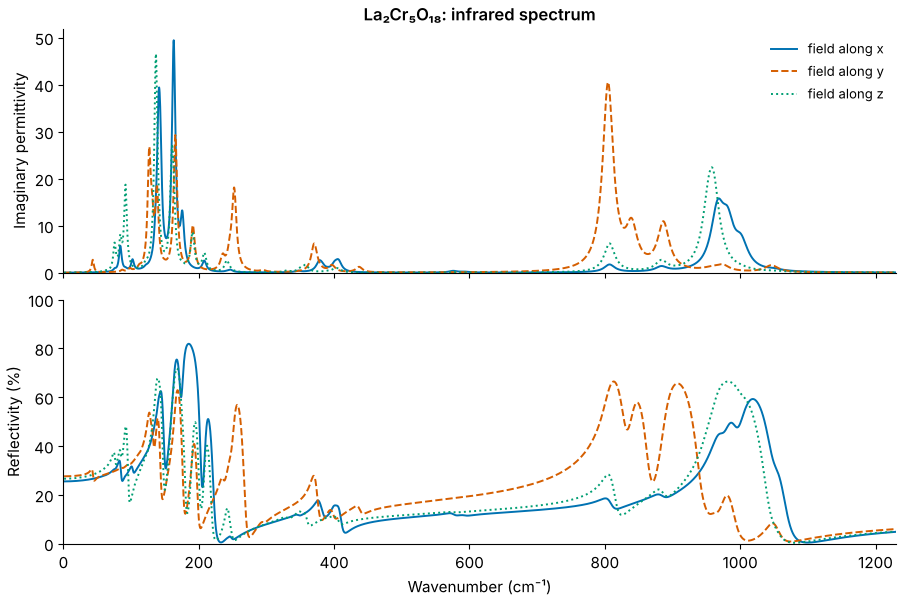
The imaginary permittivity (top) and the reflectivity at normal incidence (bottom) of polymorph S2 of La2Cr5O18, for light polarised along each Cartesian axis. Each line has an assumed width of 3 cm⁻¹ plus 2% of its frequency.

Without damping, the widest bands of negative permittivity are 1009–1047 cm⁻¹ along x; 887–941 cm⁻¹ along y; 961–1000 cm⁻¹ along z. Each ends at any weak mode's break, so the whole band can be much wider.

## Error bars

The whole strength is 20315 ± 73 km/mol per formula unit. Worked out again, it changes by 72.3 with the Born charges raised by the program's estimate of their error. With the field's response in HSE06 instead it is 21379 km/mol per formula unit, which the error bar leaves out.

The error bars are numerical, and rounded up. They leave out the functional's own error, which is usually the larger, and all effects of temperature.

## Limits

Widths are assumed. Overtones, combinations, free carriers and the shifts that a powder's grains cause are left out.
